# The orderings of Fe3Si4Se12F on framework F3

The nominal charges in Fe3Si4Se12F are Fe +3, Si +4, Se -2 and F -1. This lists ways in which its elements can be arranged on one framework, each relaxed, atoms and cell together. These energies come from a learned interatomic potential, not from DFT, and are for static structures at zero pressure.

Framework F3 was taken from state S22. In its cell of 60 atoms, Si and Fe share sites, which gives 293930 arrangements. With the shared sites taken as alike it has space group Cm, and 3 symmetry operations map the cell on itself. 617 distinct ones were relaxed. A lattice cluster expansion proposed most of them, by importance sampling, but every energy is the potential's own. In 22 the atoms left the framework as they relaxed.

The mean cell, in Å and degrees: a 10.520, b 12.591, c 12.982, α 115.3, β 97.6, γ 106.3
Its other atoms, in fractional coordinates:
Se 0.172 0.795 0.904
Se 0.708 0.162 0.418
Se 0.478 0.934 0.485
Se 0.364 0.302 0.066
Se 0.569 0.849 0.197
Se 0.858 0.479 0.683
Se 0.269 0.381 0.345
Se 0.729 0.023 0.813
Se 0.468 0.078 0.143
Se 0.271 0.541 0.020
Se 0.740 0.705 0.599
Se 0.506 0.605 0.315
Se 0.488 0.794 0.904
Se 0.040 0.162 0.418
Se 0.809 0.932 0.479
Se 0.702 0.307 0.071
Se 0.902 0.847 0.197
Se 0.189 0.472 0.687
Se 0.603 0.381 0.345
Se 0.057 0.016 0.800
Se 0.799 0.074 0.144
Se 0.605 0.542 0.024
Se 0.103 0.702 0.597
Se 0.842 0.609 0.321
Se 0.839 0.796 0.903
Se 0.374 0.162 0.419
Se 0.142 0.933 0.483
Se 0.031 0.304 0.068
Se 0.236 0.849 0.197
Se 0.525 0.479 0.694
Se 0.936 0.380 0.344
Se 0.396 0.027 0.808
Se 0.133 0.076 0.145
Se 0.938 0.542 0.021
Se 0.414 0.701 0.598
Se 0.174 0.606 0.314
F 0.980 0.292 0.803
F 0.315 0.292 0.798
F 0.645 0.288 0.800
The shared sites:
1 0.472 0.014 0.298
2 0.844 0.889 0.782
3 0.271 0.458 0.187
4 0.580 0.815 0.360
5 0.078 0.611 0.719
6 0.702 0.223 0.266
7 0.043 0.399 0.943
8 0.803 0.012 0.299
9 0.183 0.888 0.780
10 0.604 0.461 0.186
11 0.919 0.817 0.361
12 0.405 0.608 0.722
13 0.039 0.224 0.269
14 0.376 0.395 0.942
15 0.138 0.012 0.299
16 0.510 0.891 0.785
17 0.938 0.461 0.191
18 0.253 0.818 0.363
19 0.740 0.612 0.719
20 0.371 0.226 0.269
21 0.710 0.395 0.940

Each line gives the elements on the shared sites in that order, the space group before relaxing if it isn't P1, the number of arrangements that symmetry makes the same as this one, the relaxed volume in Å³/atom, and the energy in meV per atom above the lowest state of Fe3Si4Se12F that the search found. These are the 100 lowest of the 617, in no order.

Fe Si Fe Si Si Fe Si Fe Si Si Si Si Fe Si Fe Si Fe Fe Si Fe Si, ×3, 23.95, +28.0
Si Fe Fe Si Si Fe Si Fe Si Fe Fe Si Fe Si Fe Si Fe Si Si Si Si, ×3, 24.04, +38.4
Si Si Fe Si Si Fe Fe Fe Si Fe Si Si Fe Si Fe Si Fe Si Si Fe Si, ×3, 23.82, +36.6
Fe Si Fe Si Si Si Si Si Fe Fe Si Si Fe Si Fe Fe Fe Si Si Fe Si, ×3, 24.25, +41.3
Si Si Fe Fe Si Fe Si Fe Si Si Fe Si Fe Si Fe Si Fe Si Si Fe Si, ×3, 24.06, +35.4
Fe Si Fe Si Fe Si Si Fe Si Fe Si Si Fe Si Fe Si Fe Si Si Fe Si, ×3, 23.99, +27.5
Fe Si Si Fe Si Si Si Fe Si Fe Si Si Fe Si Fe Si Fe Fe Si Fe Si, ×3, 23.93, +29.3
Fe Si Fe Si Fe Fe Si Fe Si Fe Si Si Si Si Si Si Fe Si Fe Fe Si, ×3, 24.29, +41.9
Fe Si Fe Si Si Fe Si Fe Si Si Fe Si Fe Si Fe Si Fe Si Si Si Fe, ×3, 23.44, +41.7
Fe Si Si Fe Si Fe Si Fe Si Fe Si Si Fe Si Fe Si Fe Si Si Fe Si, ×3, 24.02, +26.4
Si Si Fe Si Si Si Si Fe Si Fe Fe Si Fe Fe Fe Si Fe Si Si Fe Si, ×3, 23.64, +40.7
Fe Si Fe Si Si Fe Si Fe Si Fe Si Si Fe Si Fe Si Fe Si Si Fe Si, Cm, ×1, 23.93, +11.4
Fe Si Si Si Si Fe Si Fe Fe Fe Si Si Fe Si Fe Si Fe Si Si Fe Si, ×3, 23.97, +34.7
Fe Si Fe Fe Si Fe Si Fe Si Fe Si Fe Si Si Fe Si Fe Si Si Si Si, ×3, 23.90, +32.0
Fe Fe Fe Si Si Si Si Fe Si Fe Fe Si Fe Si Fe Si Fe Si Si Si Si, ×3, 23.94, +32.2
Fe Fe Si Si Si Fe Si Fe Si Fe Si Si Fe Si Fe Si Fe Fe Si Si Si, ×3, 24.09, +42.4
Fe Si Fe Si Si Si Si Fe Si Fe Si Si Fe Si Fe Si Fe Fe Si Fe Si, ×3, 23.90, +17.2
Fe Si Fe Si Si Si Si Fe Fe Fe Fe Si Fe Si Si Si Fe Si Si Fe Si, ×3, 24.15, +39.8
Fe Si Si Si Si Fe Si Fe Si Fe Si Si Fe Fe Fe Si Fe Si Si Fe Si, ×3, 23.56, +37.3
Fe Si Fe Fe Si Si Si Si Si Fe Fe Si Fe Si Fe Si Fe Si Si Fe Si, ×3, 24.06, +32.3
Fe Si Fe Si Si Si Si Si Si Fe Fe Fe Fe Si Fe Si Fe Si Si Fe Si, ×3, 24.00, +38.4
Fe Si Si Fe Si Fe Si Si Si Fe Si Si Fe Si Fe Si Fe Fe Si Fe Si, ×3, 24.02, +36.3
Fe Si Si Si Si Si Si Fe Fe Fe Si Si Fe Si Fe Si Fe Fe Si Fe Si, ×3, 24.09, +41.3
Fe Si Fe Si Fe Fe Si Fe Si Si Si Si Fe Si Fe Si Fe Si Si Fe Si, ×3, 23.94, +34.8
Fe Si Fe Si Si Fe Si Fe Si Fe Si Si Si Si Fe Si Fe Si Si Fe Fe, ×3, 23.78, +32.4
Fe Si Fe Si Si Fe Si Fe Si Fe Fe Si Fe Si Si Si Fe Si Si Fe Si, ×3, 24.05, +24.6
Si Si Fe Si Si Si Si Fe Si Fe Si Fe Fe Si Fe Si Fe Fe Si Fe Si, ×3, 24.02, +38.2
Si Si Fe Fe Si Fe Si Fe Si Fe Si Si Si Si Fe Si Fe Si Fe Fe Si, ×3, 24.08, +38.0
Fe Fe Fe Si Si Si Si Fe Si Fe Si Si Si Si Fe Si Fe Fe Si Fe Si, ×3, 23.93, +32.1
Fe Fe Fe Si Si Fe Si Fe Si Fe Si Si Si Si Fe Si Fe Si Fe Si Si, ×3, 24.12, +38.7
Fe Si Fe Si Si Si Si Fe Si Fe Fe Si Fe Si Fe Si Fe Si Si Fe Si, ×3, 23.91, +17.3
Fe Si Fe Si Si Fe Si Fe Si Fe Si Si Fe Si Si Fe Fe Si Si Fe Si, ×3, 24.07, +31.7
Fe Si Fe Si Si Fe Si Si Si Fe Si Fe Fe Si Fe Si Fe Si Si Fe Si, ×3, 24.02, +31.9
Fe Fe Fe Si Si Fe Si Fe Si Fe Si Si Si Si Fe Si Fe Si Si Fe Si, ×3, 23.99, +27.0
Si Si Fe Si Si Fe Si Fe Si Fe Si Fe Fe Si Fe Si Fe Si Si Fe Si, ×3, 24.03, +31.9
Fe Si Fe Si Si Fe Si Fe Si Fe Fe Si Si Si Fe Si Fe Fe Si Si Si, ×3, 23.68, +21.2
Fe Si Fe Fe Si Fe Si Fe Si Si Si Si Fe Si Fe Si Fe Si Si Fe Si, ×3, 23.99, +26.2
Fe Si Fe Si Si Fe Si Fe Si Si Si Fe Fe Si Fe Si Fe Si Si Fe Si, ×3, 23.95, +35.0
Fe Si Fe Si Si Fe Si Fe Fe Fe Si Si Fe Si Si Si Fe Si Si Fe Si, ×3, 24.04, +31.5
Fe Si Fe Si Si Si Si Fe Si Fe Fe Si Si Si Fe Si Fe Si Fe Fe Si, ×3, 24.00, +33.8
Fe Si Si Si Si Si Fe Fe Si Fe Si Si Fe Si Fe Si Fe Fe Si Fe Si, ×3, 23.47, +41.0
Fe Fe Fe Si Si Fe Si Fe Si Fe Si Si Fe Si Fe Si Fe Si Si Si Si, ×3, 24.02, +27.3
Si Si Fe Si Si Fe Si Fe Fe Fe Si Si Fe Si Fe Si Fe Si Si Fe Si, ×3, 24.05, +31.5
Fe Si Fe Si Si Si Si Fe Si Fe Si Fe Fe Si Fe Si Fe Si Si Fe Si, ×3, 23.99, +27.2
Fe Si Fe Fe Si Si Si Fe Si Fe Si Si Fe Si Si Si Fe Fe Fe Si Si, ×3, 23.78, +40.5
Fe Si Fe Fe Si Fe Si Fe Si Fe Si Si Fe Si Si Si Fe Si Si Fe Si, ×3, 24.08, +25.2
Fe Fe Fe Si Si Fe Si Fe Si Si Si Si Si Si Fe Si Fe Fe Si Fe Si, ×3, 23.97, +42.8
Si Si Fe Si Si Si Si Fe Si Fe Fe Si Fe Si Fe Si Fe Fe Fe Si Si, ×3, 23.87, +42.2
Fe Si Fe Fe Si Si Si Fe Si Fe Si Si Si Si Fe Si Fe Si Fe Fe Si, ×3, 24.00, +33.6
Fe Si Fe Si Si Fe Si Fe Si Si Si Si Fe Fe Fe Si Fe Si Si Fe Si, ×3, 23.56, +37.3
Fe Si Fe Fe Si Fe Si Fe Si Fe Si Si Si Si Fe Si Fe Fe Si Si Si, ×3, 23.83, +22.6
Fe Si Fe Fe Fe Si Si Fe Si Si Si Si Fe Si Fe Si Fe Si Si Fe Si, ×3, 24.07, +42.6
Fe Si Fe Si Si Fe Si Si Si Fe Fe Si Fe Si Fe Si Fe Si Si Fe Si, ×3, 24.05, +24.4
Fe Si Fe Si Si Fe Si Fe Si Fe Si Si Fe Si Fe Si Fe Fe Si Si Si, ×3, 24.01, +20.3
Fe Si Fe Si Si Si Si Fe Fe Fe Fe Si Si Si Fe Si Fe Si Si Fe Si, ×3, 24.02, +33.8
Fe Si Fe Fe Si Fe Si Si Si Fe Fe Si Si Si Fe Si Fe Si Si Fe Si, ×3, 24.06, +32.3
Fe Si Fe Si Si Fe Si Si Si Fe Si Fe Si Si Fe Fe Fe Si Si Fe Si, ×3, 24.05, +40.9
Fe Si Fe Fe Si Fe Si Si Si Fe Si Si Si Si Fe Fe Fe Si Si Fe Si, ×3, 24.03, +38.6
Fe Si Fe Fe Si Si Si Si Fe Fe Si Si Si Si Fe Si Fe Fe Si Fe Si, ×3, 23.89, +42.3
Fe Si Fe Fe Si Si Si Si Si Fe Si Si Si Si Fe Fe Fe Fe Si Fe Si, ×3, 23.85, +42.0
Fe Si Fe Fe Si Si Si Fe Si Fe Fe Si Fe Si Fe Si Si Si Si Fe Si, ×3, 23.86, +32.8
Fe Si Si Fe Si Fe Si Fe Si Fe Si Si Fe Si Fe Si Si Fe Si Fe Si, ×3, 23.86, +41.1
Fe Si Fe Fe Si Fe Si Si Si Fe Si Fe Fe Si Fe Si Fe Si Si Si Si, ×3, 24.08, +38.6
Fe Si Fe Si Fe Si Si Fe Si Fe Si Si Fe Si Fe Si Fe Fe Si Si Si, ×3, 24.00, +33.5
Fe Si Fe Fe Si Fe Si Si Si Fe Fe Si Fe Si Fe Si Si Si Si Fe Si, ×3, 24.10, +38.4
Fe Si Fe Fe Si Si Si Si Si Fe Si Fe Fe Si Fe Si Fe Fe Si Si Si, ×3, 23.79, +40.8
Fe Si Fe Si Si Si Si Fe Si Fe Fe Fe Si Si Fe Si Fe Si Si Fe Si, ×3, 24.03, +33.9
Fe Si Fe Fe Si Fe Si Fe Si Fe Si Si Si Si Fe Si Fe Si Si Si Fe, ×3, 23.68, +36.9
Fe Si Fe Fe Si Si Si Fe Si Fe Si Si Fe Fe Fe Si Fe Si Si Si Si, ×3, 23.65, +35.8
Fe Si Fe Si Si Fe Si Fe Si Si Si Si Fe Si Fe Si Fe Si Fe Fe Si, ×3, 23.92, +34.5
Fe Si Fe Fe Si Fe Si Fe Si Fe Fe Si Si Si Si Si Fe Si Si Fe Si, ×3, 23.77, +27.3
Si Fe Fe Si Si Si Si Fe Si Fe Si Si Fe Si Fe Fe Fe Si Si Fe Si, ×3, 24.28, +41.1
Si Si Fe Si Si Fe Si Fe Si Fe Si Si Fe Si Fe Si Fe Si Fe Fe Si, ×3, 24.04, +31.7
Fe Si Fe Fe Fe Fe Si Si Si Fe Si Si Si Si Fe Si Fe Si Si Fe Si, ×3, 24.01, +38.2
Fe Si Fe Si Si Fe Si Fe Fe Fe Si Si Fe Si Fe Si Si Si Si Fe Si, ×3, 23.93, +34.3
Fe Si Fe Si Si Fe Si Si Si Fe Si Si Fe Si Fe Si Fe Si Si Fe Fe, ×3, 23.82, +35.7
Si Si Fe Si Si Fe Si Fe Si Fe Si Si Fe Si Fe Si Fe Si Si Fe Fe, ×3, 23.81, +35.4
Fe Si Fe Si Si Si Si Fe Si Fe Si Fe Si Si Fe Si Fe Fe Si Fe Si, ×3, 23.92, +31.7
Fe Fe Fe Si Fe Fe Si Fe Si Fe Si Si Si Si Fe Si Fe Si Si Si Si, ×3, 24.35, +38.3
Fe Si Fe Si Si Fe Si Si Si Fe Fe Si Si Si Fe Si Fe Fe Si Fe Si, ×3, 23.78, +27.5
Fe Si Fe Si Si Fe Si Fe Si Fe Si Si Fe Fe Fe Si Si Si Si Fe Si, ×3, 23.71, +38.0
Fe Si Fe Si Fe Fe Si Fe Si Fe Fe Si Si Si Si Si Fe Si Si Fe Si, ×3, 24.07, +38.7
Fe Si Fe Si Si Fe Si Fe Si Fe Si Fe Fe Si Fe Si Fe Si Si Si Si, ×3, 23.99, +27.3
Fe Si Fe Si Si Fe Si Fe Si Fe Si Si Fe Si Fe Fe Si Si Si Fe Si, ×3, 23.98, +34.6
Fe Si Fe Si Fe Si Si Fe Si Fe Fe Si Si Si Fe Si Fe Si Si Fe Si, ×3, 24.01, +33.5
Fe Si Fe Fe Si Si Si Fe Si Fe Si Si Fe Si Fe Si Si Fe Si Fe Si, ×3, 23.86, +32.6
Fe Si Fe Si Si Si Si Fe Si Fe Si Si Fe Si Fe Fe Fe Fe Si Si Si, ×3, 24.00, +33.6
Fe Fe Fe Si Si Si Si Fe Si Fe Si Si Fe Si Fe Si Fe Si Si Fe Si, ×3, 24.01, +27.2
Fe Si Fe Si Si Si Si Fe Si Fe Si Si Si Si Fe Fe Fe Fe Si Fe Si, ×3, 23.90, +31.9
Fe Si Fe Si Si Fe Fe Fe Si Fe Fe Si Si Si Si Si Fe Si Si Fe Si, ×3, 23.69, +41.1
Fe Si Fe Si Fe Fe Si Si Si Fe Si Si Fe Si Fe Fe Fe Si Si Si Si, ×3, 24.42, +42.8
Fe Si Fe Si Si Si Si Fe Si Fe Fe Si Fe Si Fe Si Fe Fe Si Si Si, ×3, 23.80, +22.6
Fe Si Fe Fe Si Fe Si Si Si Fe Si Si Fe Si Fe Si Fe Fe Si Si Si, ×3, 23.97, +29.4
Fe Si Fe Si Si Si Si Fe Fe Fe Si Si Fe Si Fe Si Fe Fe Si Si Si, ×3, 24.01, +33.6
Fe Si Fe Si Si Fe Si Fe Si Fe Si Si Si Fe Fe Si Fe Si Si Fe Si, ×3, 23.79, +32.5
Fe Si Fe Fe Fe Fe Si Fe Si Fe Si Si Si Si Si Si Fe Si Si Fe Si, ×3, 24.01, +38.8
Fe Si Fe Si Si Si Si Fe Si Fe Si Si Fe Si Fe Si Fe Si Si Fe Fe, ×3, 23.76, +31.9
Si Si Fe Fe Si Si Si Fe Si Fe Si Si Fe Si Fe Si Fe Si Fe Fe Si, ×3, 24.04, +38.3
Fe Fe Fe Si Si Si Si Fe Si Fe Si Si Si Si Fe Si Fe Si Fe Fe Si, ×3, 24.08, +38.7
Fe Si Fe Fe Si Fe Si Si Si Fe Si Si Si Si Fe Si Fe Fe Si Fe Si, ×3, 23.95, +28.9

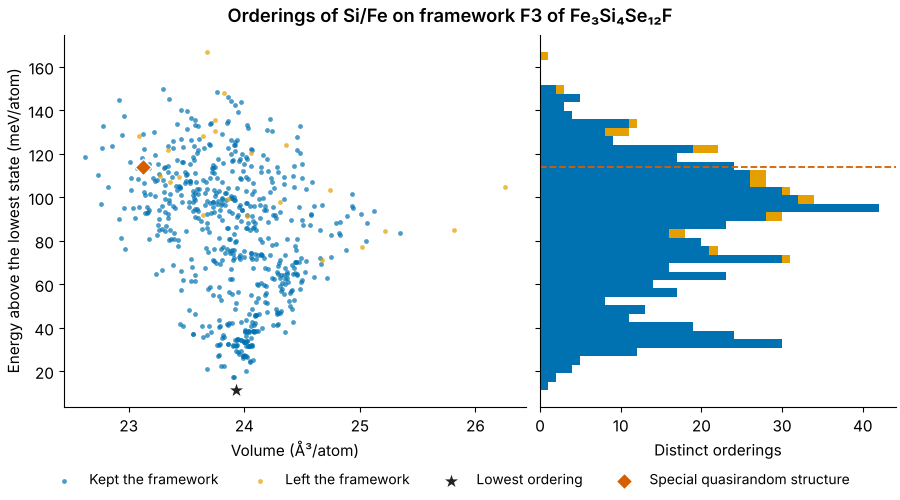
A sample of 617 orderings of Si/Fe in the 60-atom cell of framework F3, weighted towards low energies, lies from +11.4 to +167.1 meV/atom once relaxed. The special quasirandom structure lies at +113.8. In 22 the atoms left the framework.
